# Isotope shifts of the vibrations: MnAg2B12O21, polymorph S1

The nominal charges in MnAg2B12O21 are Mn +2, Ag +2, B +3 and O -2.

The modes are from r²SCAN+rVV10 with a Hubbard U of 8.32 eV on Ag and 6.8 eV on Mn, in our DFT code. The log of the vibrations tells of the spins and the U.

Changing an isotope changes the masses and leaves the force constants alone, so the shifts show which atoms each line belongs to. The dynamical matrix was built again from the force constants that were calculated for the vibrations at Γ, with each of the elements below in turn given another mass, and modes were paired by the overlap of their eigenvectors. A star marks a pair whose squared overlap is under 0.7, where the new mass mixes neighbouring modes and the shift means little. The masses are physical constants.

| Element | Usual mass (amu) | Substituted mass (amu) |
| --- | --- | --- |
| B | 10.810 | 10.013 |
| O | 15.999 | 17.999 |
| Ag | 107.868 | 108.905 |

| cm⁻¹ | Symmetry | B's share (%), and shift with ¹⁰B (cm⁻¹) | O's share (%), and shift with ¹⁸O (cm⁻¹) | Ag's share (%), and shift with ¹⁰⁹Ag (cm⁻¹) |
| --- | --- | --- | --- | --- |
| 44.5 | Ag | 2, 0.03 | 10, -0.27 | 88, -0.19 |
| 45.6 | Eu | 17, 0.29 | 74, -1.97 | 8, -0.02 |
| 69.5 | Au | 8, 0.20 | 21, -0.86 | 69, -0.23 |
| 85.0 | Au | 11, 0.34 | 54, -2.73 | 1, 0.00 |
| 104.0 | Eg | 1, 0.02 | 2, -0.10 | 98, -0.49 |
| 104.9 | Ag | 10, 0.38 | 80, -4.80 | 11, -0.05 |
| 115.3 | Eu | 8, 0.35 | 71, -5.01 | 19, -0.11 |
| 127.6 | Eu | 8, 0.36 | 48, -3.22 | 41, -0.25 |
| 133.5 | Au | 5, 0.25 | 71, -5.53 | 1, 0.00 |
| 160.5 | Eg | 22, 1.34 | 77, -7.24 | 0, 0.00 |
| 194.8 | Au | 7, 0.53 | 91, -10.22 | 0, 0.00 |
| 206.6 | Eg | 8, 0.57 | 92, -10.90 | 1, -0.01 |
| 217.1 | Eu | 11, 0.92 | 78, -9.87 | 2, -0.02 |
| 247.2 | Ag | 22, 2.05 | 77, -11.11 | 1, -0.01 |
| 283.2 | Au | 12, 1.21 | 72, -11.82 | 0, 0.00 |
| 293.4 | Ag | 24, 2.60 | 76, -13.05 | 0, 0.00 |
| 295.7 | Eu | 7, 0.73 | 77, -13.48 | 0, 0.00 |
| 298.0 | Eg | 16, 1.78 | 83, -14.41 | 1, -0.01 |
| 315.5 | Au | 5, 0.53 | 95, -17.14 | 0, 0.00 |
| 325.9 | Au | 20, 2.46 | 80, -15.08 | 0, 0.00 |
| 327.0 | Eu | 9, 1.13 | 71, -13.54 | 0, 0.00 |
| 334.9 | Eg | 15, 1.90 | 84, -16.42 | 0, 0.00 |
| 364.3 | Ag | 12, 1.60 | 88, -18.58 | 0, 0.00 |
| 381.8 | Eu | 11, 1.58 | 67, -14.52 | 0, 0.00 |
| 405.0 | Eg | 8, 1.26 | 92, -21.38 | 0, 0.00 |
| 422.6 | Au | 23, 3.52 | 64, -15.90 | 0, 0.00 |
| 480.5 | Eu | 25, 4.31 | 68, -19.28 | 0, 0.00 |
| 505.0 | Au | 16, 3.04 | 83, -24.18 | 0, 0.00 |
| 515.7 | Eu | 26, 5.08 | 67, -19.90 | 0, 0.00 |
| 515.8 | Ag | 20, 3.67 | 80, -24.37 | 0, 0.00 |
| 558.3 | Ag | 40, 7.99 | 60, -20.86 | 0, 0.00 |
| 579.4 | Ag | 7, 1.57 | 93, -30.66 | 0, 0.00 |
| 587.3 | Au | 41, 8.98 | 59, -20.83 | 0, 0.00 |
| 600.3 | Eg | 49, 10.67 | 51, -19.26 | 0, 0.00 |
| 603.6 | Eu | 47, 10.08 | 53, -20.40 | 0, 0.00 |
| 620.4 | Au | 74, 18.07 | 26, -8.92 | 0, 0.00 |
| 632.2 | Eu | 54, 13.70 | 45, -15.59 | 0, 0.00 |
| 652.0 | Eg | 38, 6.14 | 62, -29.62 | 0, 0.00 |
| 657.1 | Eu | 46, 10.99 | 53, -22.20 | 0, 0.00 |
| 657.4 | Ag | 77, 19.57 | 23, -9.93 | 0, 0.00 |
| 663.7 | Eg | 50, 16.44 | 50, -12.61 | 0, 0.00 |
| 678.8 | Eu | 13, 4.08 | 86, -31.63 | 0, 0.00 |
| 690.4 | Ag | 21, 5.45 | 79, -30.87 | 0, 0.00 |
| 705.3 | Au | 20, 4.87 | 80, -33.58 | 0, 0.00 |
| 723.0 | Eg | 34, 8.72 | 66, -29.14 | 0, 0.00 |
| 724.5 | Ag | 45, 13.89 | 55, -20.24 | 0, 0.00 |
| 764.9 | Eu | 23, 7.63 | 76, -31.35 | 0, 0.00 |
| 811.2 | Au | 37, 9.60 | 63, -33.67 | 0, 0.00 |
| 825.7 | Eg | 27, 8.21 | 73, -35.48 | 0, 0.00 |
| 835.6 | Au | 38, 15.23 | 61, -23.53 | 0, 0.00 |
| 853.6 | Eg | 51, 17.90 | 49, -21.83 | 0, 0.00 |
| 886.3 | Ag | 26, 8.37 | 74, -38.82 | 0, 0.00 |
| 924.5 | Eu | 67, 24.00 | 32, -17.54 | 0, 0.00 |
| 984.8 | Au | 44, 15.81 | 56, -34.12 | 0, 0.00 |
| 993.5 | Au | 49, 19.49 | 51, -27.92 | 0, 0.00 |
| 998.5 | Eg | 61, 24.22 | 39, -21.32 | 0, 0.00 |
| 1085.8 | Eu | 59, 23.39 | 41, -29.23 | 0, 0.00 |
| 1092.2 | Ag | 73, 30.80 | 27, -17.40 | 0, 0.00 |
| 1112.4 | Ag | 78, 34.32 | 22, -13.20 | 0, 0.00 |
| 1148.5 | Eu | 34, 16.82 | 66, -39.33 | 0, 0.00 |
| 1168.3 | Au | 56, 26.40 | 44, -27.54 | 0, 0.00 |
| 1197.9 | Eg | 80, 37.23 | 20, -14.18 | 0, 0.00 |
| 1328.5 | Ag | 75, 39.24 | 25, -18.15 | 0, 0.00 |
| 1341.2 | Eu | 68, 35.97 | 32, -23.58 | 0, 0.00 |
| 1362.8 | Eg | 72, 39.14 | 28, -20.03 | 0, 0.00 |
| 1394.4 | Ag | 69, 38.24 | 31, -23.10 | 0, 0.00 |
| 1409.6 | Eg | 68, 38.30 | 32, -23.98 | 0, 0.00 |
| 1434.3 | Au | 61, 34.02 | 39, -32.20 | 0, 0.00 |
| 1459.1 | Eu | 49, 28.96 | 51, -40.42 | 0, 0.00 |
| 1463.8 | Au | 55, 33.00 | 45, -34.32 | 0, 0.00 |

For a small change of mass, or a mode that the element dominates, and unless the mode mixes with a near one of its own symmetry, a shift is close to ω[√(1 − s(1 − m/m′)) − 1], where m and m′ are the two masses and s is the element's share of the kinetic energy. That is exact for a diatomic molecule, and for any mode to first order in the change of mass. For the mode at 1459 cm⁻¹ (Eu) with ¹⁸O that is 1459.1 × [√(1 − 0.505 × 0.1111) − 1] = -41.55 cm⁻¹, against -40.42 from the whole matrix. The shifts are harmonic, and leave out the change of volume and the disorder of a mixture of isotopes.

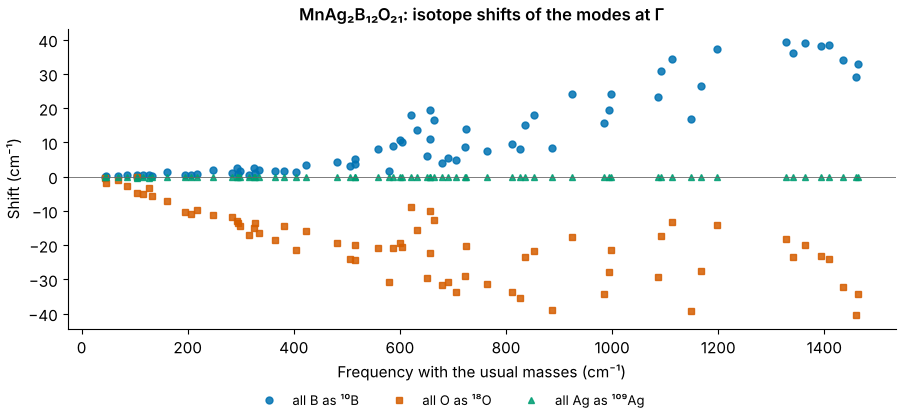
How far each real mode at Γ of polymorph S1 of MnAg2B12O21 moves when all atoms of one element are given another isotope's mass.
